# Absorption with the atoms in motion: TiSi3PbSe9, polymorph F2

The nominal charges in TiSi3PbSe9 are Ti +4, Si +4, Pb +2 and Se -2.

## Absorption with the atoms in motion, of TiSi3PbSe9 in polymorph F2

Structure: F2-1 (P-1), 56 atoms; these results are for that ordering alone

Displacing a supercell's atoms lets light drive transitions that the static crystal forbids, by momentum or by symmetry, and it shifts and smears the allowed ones. So the independent-particle spectrum of the main supercell of 56 atoms, from the calculation of the gap against temperature, is compared at rest and as displaced for 300 K. Each is VASP's, in r²SCAN+rVV10 at the held density, on a 5×2×2 mesh of 10 distinct wave vectors, with Gaussians of 0.1 eV. It is used up to 3.76 eV, within which the empty bands cover every transition. The density comes from one wave vector and the mesh need not have the crystal's symmetry, so directions that should be alike can differ a little.

### At rest

The least gap on the mesh is 0.8630 eV. VASP printed these diagonal components:

```
  frequency dependent IMAGINARY DIELECTRIC FUNCTION (independent particle, no local field effects) density-density
     E(ev)      X         Y         Z
    0.000000    0.000000    0.000000   -0.000000
    0.100000    0.000000    0.000000    0.000000
    0.200000    0.000000    0.000000    0.000000
    0.300000    0.000000    0.000000    0.000000
    0.400000    0.000000    0.000000    0.000000
    0.500000    0.000000    0.000000    0.000000
    0.600000    0.000096    0.000005    0.000003
    0.700000    0.017699    0.000893    0.000624
    0.800000    0.489185    0.024037    0.016100
    0.900000    2.439332    0.116254    0.068625
    1.000000    3.504805    0.219879    0.099630
    1.100000    2.375930    0.654474    0.216482
    1.200000    2.268538    1.633992    0.466578
    1.300000    4.815308    2.392234    1.023350
    1.400000    6.955992    2.817470    1.667654
    1.500000    5.712553    2.919492    2.079543
    1.600000    5.582937    3.129737    2.651043
    1.700000    6.025248    4.116575    3.624614
    1.800000    4.796148    4.000804    3.317904
    1.900000    3.733570    3.974781    2.938857
    2.000000    3.354319    3.691526    2.525632
    2.100000    3.789984    3.217468    2.611746
    2.200000    4.114075    3.113261    2.903837
    2.300000    3.809269    3.058200    3.093114
    2.400000    4.273225    3.006938    3.005177
    2.500000    4.218345    2.891544    3.186855
    2.600000    4.265958    2.885116    3.461307
    2.700000    4.625427    2.845386    3.819836
    2.800000    4.834219    2.909784    4.587174
    2.900000    5.373449    2.964247    5.204043
    3.000000    5.729427    2.895116    5.443380
    3.100000    6.010330    3.307809    6.014851
    3.200000    6.412321    3.440117    6.327542
    3.300000    7.019110    3.766458    6.161007
    3.400000    7.767152    4.025578    6.566384
    3.500000    8.443942    4.106300    7.024153
    3.600000    9.246886    4.371175    7.050340
    3.700000    9.472275    4.647053    7.551010
```

### At 300 K, pattern 1, forward

The least gap on the mesh is 0.6927 eV. VASP printed these diagonal components:

```
  frequency dependent IMAGINARY DIELECTRIC FUNCTION (independent particle, no local field effects) density-density
     E(ev)      X         Y         Z
    0.000000   -0.000000   -0.000000   -0.000000
    0.100000    0.000002    0.000003    0.000000
    0.200000    0.000002    0.000003    0.000000
    0.300000    0.000002    0.000002    0.000000
    0.400000    0.000328    0.000007    0.000003
    0.500000    0.053706    0.001158    0.000383
    0.600000    1.194378    0.025785    0.008518
    0.700000    3.616697    0.080466    0.026614
    0.800000    1.620207    0.072173    0.020813
    0.900000    0.998783    0.253286    0.072046
    1.000000    2.792439    0.711970    0.252040
    1.100000    3.677374    1.323483    0.497914
    1.200000    4.863097    2.121878    0.787472
    1.300000    5.667612    2.641472    1.225783
    1.400000    4.798031    3.188718    1.721884
    1.500000    5.189829    3.588775    2.420382
    1.600000    5.579206    3.827473    3.064761
    1.700000    5.270289    3.937714    3.307630
    1.800000    4.738413    3.883873    3.210128
    1.900000    4.195088    4.300901    2.875310
    2.000000    3.936228    4.049748    2.886892
    2.100000    4.283901    3.488594    3.040460
    2.200000    4.304898    3.282471    3.363537
    2.300000    4.489094    3.242201    3.730140
    2.400000    4.565342    3.170418    3.644498
    2.500000    4.992594    3.266767    4.016552
    2.600000    5.555741    3.254468    4.590827
    2.700000    5.686958    3.325504    4.918126
    2.800000    5.848720    3.575430    5.152914
    2.900000    6.331092    4.071094    5.580840
    3.000000    6.777424    4.275037    6.312474
    3.100000    7.326852    4.174020    6.630552
    3.200000    8.087461    4.477527    6.708891
    3.300000    8.534779    4.672036    6.859363
    3.400000    8.619527    4.912455    6.984033
    3.500000    8.789045    5.310033    7.156630
    3.600000    8.976974    5.734600    7.415227
    3.700000    8.952535    6.085035    7.421596
```

### At 300 K, pattern 1, reversed

The least gap on the mesh is 0.8141 eV. VASP printed these diagonal components:

```
  frequency dependent IMAGINARY DIELECTRIC FUNCTION (independent particle, no local field effects) density-density
     E(ev)      X         Y         Z
    0.000000   -0.000000   -0.000000   -0.000000
    0.100000    0.000000    0.000000    0.000000
    0.200000    0.000000    0.000000    0.000000
    0.300000    0.000000    0.000000    0.000000
    0.400000    0.000000    0.000000    0.000000
    0.500000    0.000007    0.000001    0.000001
    0.600000    0.002593    0.000243    0.000222
    0.700000    0.135063    0.012062    0.010459
    0.800000    1.027438    0.104713    0.078566
    0.900000    1.562696    0.275393    0.161543
    1.000000    1.809487    0.617061    0.335600
    1.100000    2.996797    1.386837    0.627919
    1.200000    4.315727    1.798192    0.915392
    1.300000    5.627446    1.949856    1.413661
    1.400000    5.680306    2.131576    1.864013
    1.500000    6.095396    2.662418    2.598887
    1.600000    5.816351    3.056775    3.331227
    1.700000    5.508974    3.279258    3.445328
    1.800000    4.794358    3.644509    3.372497
    1.900000    4.236293    3.950749    3.346591
    2.000000    4.190060    3.822373    3.362290
    2.100000    4.115406    3.448387    3.352038
    2.200000    4.172406    3.199119    3.335729
    2.300000    4.251510    3.074041    3.337323
    2.400000    4.696592    2.933482    3.492735
    2.500000    4.556079    2.867491    3.587544
    2.600000    4.629999    3.035700    3.928748
    2.700000    5.156405    3.286403    4.407972
    2.800000    5.769244    3.370688    5.153400
    2.900000    6.368590    3.366151    5.701309
    3.000000    6.517620    3.568444    5.502102
    3.100000    6.691101    3.792475    5.826874
    3.200000    6.913852    3.924763    6.534049
    3.300000    6.989818    4.126400    6.336269
    3.400000    7.613633    4.303204    6.575272
    3.500000    8.296776    4.441157    7.008736
    3.600000    8.552923    4.854972    7.357785
    3.700000    8.729565    5.203813    7.943003
```

### At 300 K, pattern 2, forward

The least gap on the mesh is 0.6994 eV. VASP printed these diagonal components:

```
  frequency dependent IMAGINARY DIELECTRIC FUNCTION (independent particle, no local field effects) density-density
     E(ev)      X         Y         Z
    0.000000   -0.000000   -0.000000   -0.000000
    0.100000    0.000000    0.000001    0.000000
    0.200000    0.000001    0.000002    0.000000
    0.300000    0.000001    0.000001    0.000000
    0.400000    0.000002    0.000001    0.000001
    0.500000    0.000465    0.000048    0.000039
    0.600000    0.021427    0.002205    0.001698
    0.700000    0.185229    0.020571    0.012911
    0.800000    1.088105    0.139091    0.061480
    0.900000    2.899349    0.531338    0.212946
    1.000000    2.453462    1.010721    0.330935
    1.100000    2.321939    1.671288    0.537728
    1.200000    2.972937    2.239724    0.887974
    1.300000    3.791233    2.335463    1.480546
    1.400000    6.468138    2.452165    2.217974
    1.500000    6.939211    2.967675    2.866939
    1.600000    6.195119    3.072391    3.179530
    1.700000    5.414155    3.577987    3.435465
    1.800000    4.691287    4.033443    3.424227
    1.900000    4.404889    3.809034    3.097903
    2.000000    3.948978    3.380404    3.241234
    2.100000    4.033173    3.141545    3.093301
    2.200000    4.260443    2.994527    2.990590
    2.300000    4.882795    2.862474    3.145870
    2.400000    4.659748    2.801670    3.220469
    2.500000    4.222783    2.772391    3.308379
    2.600000    4.749309    3.042132    3.827729
    2.700000    5.415662    3.333412    4.446257
    2.800000    5.682903    3.389353    4.806839
    2.900000    5.860649    3.320093    5.235142
    3.000000    6.229710    3.322141    5.796611
    3.100000    6.356068    3.575825    6.107346
    3.200000    6.854324    3.996709    6.453930
    3.300000    7.743237    4.365380    6.925911
    3.400000    8.843745    4.825677    7.184630
    3.500000    9.601912    5.237955    7.238798
    3.600000    9.792474    5.510962    7.687525
    3.700000   10.114257    5.601195    7.802282
```

### At 300 K, pattern 2, reversed

The least gap on the mesh is 0.7440 eV. VASP printed these diagonal components:

```
  frequency dependent IMAGINARY DIELECTRIC FUNCTION (independent particle, no local field effects) density-density
     E(ev)      X         Y         Z
    0.000000   -0.000000   -0.000000   -0.000000
    0.100000    0.000000    0.000000    0.000000
    0.200000    0.000000    0.000000    0.000000
    0.300000    0.000000    0.000000    0.000000
    0.400000    0.000000    0.000000    0.000000
    0.500000    0.000136    0.000004    0.000013
    0.600000    0.008824    0.000251    0.000831
    0.700000    0.090052    0.002950    0.007845
    0.800000    0.591409    0.037137    0.028507
    0.900000    2.948926    0.301130    0.129957
    1.000000    3.576992    0.772561    0.304769
    1.100000    2.828687    1.161234    0.613558
    1.200000    4.827326    1.625225    1.104704
    1.300000    7.712239    2.155527    1.594854
    1.400000    6.110213    2.653571    1.860288
    1.500000    5.246973    3.357152    2.151141
    1.600000    5.613064    3.729689    2.756920
    1.700000    5.317017    4.061479    3.339265
    1.800000    4.597357    3.846711    3.297324
    1.900000    4.134456    3.350237    3.041362
    2.000000    3.920133    3.211795    2.834457
    2.100000    3.895639    3.402633    2.828020
    2.200000    3.986032    3.636962    3.147745
    2.300000    4.368723    3.432775    3.464416
    2.400000    4.525204    3.284098    3.930469
    2.500000    4.725167    3.216527    4.447846
    2.600000    5.401555    3.220249    4.791678
    2.700000    6.454876    3.489088    5.432418
    2.800000    6.725426    3.684125    5.743991
    2.900000    6.803610    3.895030    5.683246
    3.000000    7.074010    3.948460    5.781218
    3.100000    7.004227    4.061859    6.238134
    3.200000    7.055511    4.386013    7.006487
    3.300000    7.317364    4.772875    7.476713
    3.400000    7.999675    5.015871    7.321029
    3.500000    8.502451    5.073594    7.210798
    3.600000    8.758980    5.177935    7.064291
    3.700000    8.815105    5.452306    6.908863
```

### The onset and the weight

VASP's data file has the same curves more finely. Averaged over the three directions, over steps of 0.02 eV, and over each pair of arrangements, they are:

```
E (eV), at rest, pattern 1, pattern 2
0.40 0.0000 0.0001 0.0000
0.42 0.0000 0.0002 0.0000
0.44 0.0000 0.0006 0.0000
0.46 0.0000 0.0016 0.0000
0.48 0.0000 0.0041 0.0000
0.50 0.0000 0.0096 0.0001
0.52 0.0000 0.0207 0.0003
0.54 0.0000 0.0414 0.0007
0.56 0.0000 0.0765 0.0016
0.58 0.0000 0.1308 0.0032
0.60 0.0000 0.2066 0.0060
0.62 0.0001 0.3018 0.0104
0.64 0.0004 0.4080 0.0169
0.66 0.0011 0.5111 0.0259
0.68 0.0028 0.5945 0.0378
0.70 0.0067 0.6443 0.0536
0.72 0.0149 0.6548 0.0754
0.74 0.0309 0.6302 0.1070
0.76 0.0596 0.5836 0.1545
0.78 0.1068 0.5315 0.2253
0.80 0.1782 0.4885 0.3265
0.82 0.2777 0.4633 0.4615
0.84 0.4049 0.4585 0.6274
0.86 0.5543 0.4732 0.8131
0.88 0.7151 0.5055 1.0004
0.90 0.8737 0.5551 1.1682
0.92 1.0164 0.6232 1.2984
0.94 1.1321 0.7114 1.3813
0.96 1.2144 0.8202 1.4186
0.98 1.2608 0.9471 1.4218
1.00 1.2729 1.0868 1.4083
1.02 1.2550 1.2317 1.3950
1.04 1.2151 1.3740 1.3945
1.06 1.1641 1.5082 1.4141
1.08 1.1158 1.6330 1.4567
1.10 1.0841 1.7518 1.5241
1.12 1.0811 1.8714 1.6182
1.14 1.1149 1.9997 1.7414
1.16 1.1892 2.1420 1.8947
1.18 1.3042 2.2993 2.0757
1.20 1.4587 2.4670 2.2769
1.22 1.6515 2.6354 2.4869
1.24 1.8810 2.7918 2.6922
1.26 2.1447 2.9237 2.8802
1.28 2.4363 3.0223 3.0426
1.30 2.7434 3.0858 3.1767
1.32 3.0475 3.1200 3.2863
1.34 3.3253 3.1373 3.3791
1.36 3.5542 3.1532 3.4635
1.38 3.7177 3.1817 3.5456
1.40 3.8095 3.2324 3.6269
1.42 3.8340 3.3086 3.7049
1.44 3.8041 3.4075 3.7755
1.46 3.7375 3.5219 3.8351
1.48 3.6535 3.6421 3.8830
1.50 3.5719 3.7585 3.9212
1.52 3.5126 3.8632 3.9534
1.54 3.4941 3.9513 3.9842
1.56 3.5314 4.0214 4.0169
1.58 3.6316 4.0742 4.0528
1.60 3.7905 4.1118 4.0911
1.62 3.9903 4.1364 4.1286
1.64 4.2017 4.1493 4.1610
1.66 4.3903 4.1513 4.1840
1.68 4.5244 4.1428 4.1943
1.70 4.5837 4.1243 4.1900
1.72 4.5641 4.0966 4.1711
1.74 4.4768 4.0615 4.1387
1.76 4.3438 4.0215 4.0950
1.78 4.1907 3.9801 4.0419
1.80 4.0394 3.9410 3.9814
1.82 3.9044 3.9068 3.9154
1.84 3.7914 3.8788 3.8460
1.86 3.6989 3.8562 3.7753
1.88 3.6207 3.8366 3.7059
1.90 3.5491 3.8174 3.6400
1.92 3.4778 3.7968 3.5797
1.94 3.4038 3.7746 3.5267
1.96 3.3280 3.7516 3.4826
1.98 3.2548 3.7291 3.4482
2.00 3.1916 3.7080 3.4234
2.02 3.1461 3.6885 3.4072
2.04 3.1247 3.6702 3.3980
2.06 3.1300 3.6528 3.3942
2.08 3.1596 3.6364 3.3947
2.10 3.2069 3.6216 3.3993
2.12 3.2615 3.6098 3.4087
2.14 3.3127 3.6020 3.4235
2.16 3.3513 3.5994 3.4442
2.18 3.3726 3.6021 3.4709
2.20 3.3762 3.6099 3.5030
2.22 3.3664 3.6219 3.5394
2.24 3.3497 3.6367 3.5787
2.26 3.3332 3.6532 3.6191
2.28 3.3224 3.6703 3.6579
2.30 3.3209 3.6873 3.6924
2.32 3.3297 3.7035 3.7195
2.34 3.3482 3.7181 3.7371
2.36 3.3738 3.7305 3.7446
2.38 3.4022 3.7409 3.7434
2.40 3.4279 3.7506 3.7369
2.42 3.4458 3.7624 3.7298
2.44 3.4525 3.7795 3.7270
2.46 3.4490 3.8044 3.7331
2.48 3.4400 3.8386 3.7511
2.50 3.4328 3.8816 3.7831
2.52 3.4339 3.9318 3.8303
2.54 3.4466 3.9870 3.8931
2.56 3.4705 4.0453 3.9717
2.58 3.5020 4.1052 4.0655
2.60 3.5376 4.1659 4.1728
2.62 3.5751 4.2267 4.2904
2.64 3.6149 4.2868 4.4139
2.66 3.6588 4.3462 4.5377
2.68 3.7083 4.4048 4.6554
2.70 3.7638 4.4637 4.7608
2.72 3.8245 4.5242 4.8487
2.74 3.8892 4.5881 4.9158
2.76 3.9577 4.6569 4.9617
2.78 4.0312 4.7315 4.9895
2.80 4.1108 4.8120 5.0052
2.82 4.1963 4.8974 5.0165
2.84 4.2850 4.9856 5.0311
2.86 4.3716 5.0737 5.0546
2.88 4.4494 5.1582 5.0891
2.90 4.5128 5.2359 5.1333
2.92 4.5599 5.3044 5.1832
2.94 4.5932 5.3628 5.2339
2.96 4.6197 5.4119 5.2810
2.98 4.6490 5.4539 5.3225
3.00 4.6905 5.4922 5.3585
3.02 4.7498 5.5304 5.3911
3.04 4.8279 5.5719 5.4237
3.06 4.9198 5.6196 5.4603
3.08 5.0171 5.6757 5.5043
3.10 5.1103 5.7408 5.5579
3.12 5.1921 5.8141 5.6221
3.14 5.2593 5.8926 5.6964
3.16 5.3125 5.9715 5.7789
3.18 5.3555 6.0447 5.8672
3.20 5.3933 6.1068 5.9589
3.22 5.4307 6.1546 6.0524
3.24 5.4719 6.1883 6.1467
3.26 5.5205 6.2117 6.2416
3.28 5.5791 6.2312 6.3374
3.30 5.6496 6.2537 6.4335
3.32 5.7318 6.2844 6.5290
3.34 5.8237 6.3259 6.6218
3.36 5.9218 6.3778 6.7099
3.38 6.0217 6.4374 6.7912
3.40 6.1194 6.5014 6.8646
3.42 6.2123 6.5671 6.9304
3.44 6.2992 6.6331 6.9896
3.46 6.3797 6.6993 7.0441
3.48 6.4545 6.7661 7.0953
3.50 6.5246 6.8338 7.1441
3.52 6.5922 6.9017 7.1903
3.54 6.6602 6.9687 7.2330
3.56 6.7316 7.0329 7.2710
3.58 6.8083 7.0930 7.3039
3.60 6.8895 7.1485 7.3318
3.62 6.9716 7.1994 7.3558
3.64 7.0492 7.2471 7.3777
3.66 7.1177 7.2933 7.3994
3.68 7.1751 7.3401 7.4227
3.70 7.2232 7.3895 7.4493
3.72 7.2670 7.4426 7.4808
```

Each is summed from zero, a row standing for 0.01 eV on either side, and the table gives the photon energy by which the area reaches each value. Areas are used since the mesh leaves spikes in the curve itself.

| Area under ε₂ from zero (eV) | Reached at rest by (eV) | At 300 K, pattern 1 (eV) | At 300 K, pattern 2 (eV) | Shift (meV) |
| --- | --- | --- | --- | --- |
| 0.01 | 0.817 | 0.611 | 0.771 | −126 ± 80 |
| 0.03 | 0.865 | 0.662 | 0.830 | −119 ± 84 |
| 0.1 | 0.943 | 0.777 | 0.908 | −100 ± 66 |
| 0.3 | 1.111 | 1.049 | 1.052 | −60 ± 2 |
| 1 | 1.413 | 1.341 | 1.351 | −67 ± 5 |
| 3 | 1.922 | 1.864 | 1.857 | −61 ± 4 |

The area in each window, in eV, shows how the motion changes the absorption there.

| Window (eV) | At rest | At 300 K |
| --- | --- | --- |
| 0.0 to 0.5 | 0.0000 | 0.0001 ± 0.0001 |
| 0.5 to 1.0 | 0.1697 | 0.2327 ± 0.0059 |
| 1.0 to 1.5 | 1.1549 | 1.3110 ± 0.0137 |
| 1.5 to 2.0 | 1.9335 | 1.9688 ± 0.0093 |
| 2.0 to 2.5 | 1.6623 | 1.8174 ± 0.0263 |
| 2.5 to 3.0 | 1.9965 | 2.3508 ± 0.0138 |
| 3.0 to 3.5 | 2.7872 | 3.0906 ± 0.0154 |

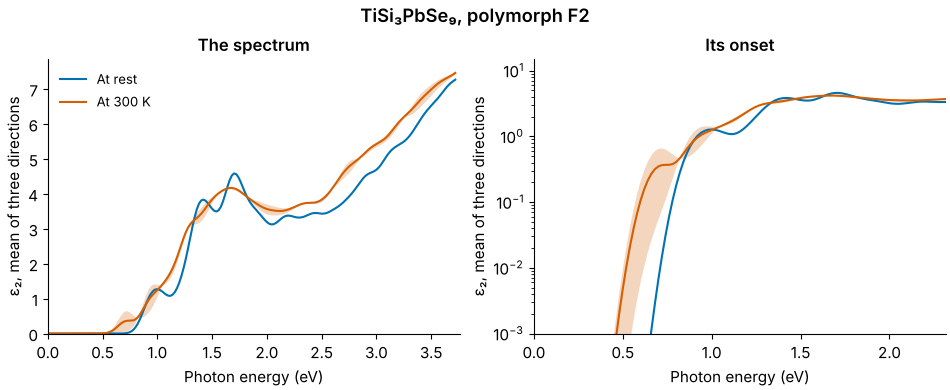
The imaginary part of the permittivity in a supercell of 56 atoms, at rest and displaced as at 300 K, on a linear and a logarithmic scale. The shading spans the two pairs of arrangements. Both curves have the same Gaussian smearing of 0.1 eV.

### Limits

The mesh's least gap at rest is 0.86 eV, against 0.85 eV at the wave vectors where the gap's shift is followed. A mesh this coarse can leave false peaks in either curve, and no finer one was tried.

The smallest areas can follow the smearing's tail and each arrangement's outermost levels, whose least gaps on the mesh are 0.69, 0.81, 0.70 and 0.74 eV. Those depend on the supercell's size, so these shifts aren't the gap's.

These arrangements are among those used for the gap against temperature, so agreement with its shifts is no independent check.

Electrons and holes don't interact, the gap is that of r²SCAN+rVV10, and spin–orbit coupling, thermal expansion and polar waves longer than the supercell are left out.

The bars are half the difference between two pairs of arrangements, and at least one in the last digit. They cover sampling alone, and two pairs can agree by chance.

The displacements are those of PET-MAD's harmonic phonons, and DFT's restoring work on them is 1.01 times the harmonic one.

### Wall time and hardware

VASP, r²SCAN+rVV10, self-consistent density and optical spectrum of a supercell of 56 atoms: 10 min of wall time in one run, on 60 virtual x86-64 CPUs of shared hosts, with one rank on each or on every other one
VASP, r²SCAN+rVV10, self-consistent density and optical spectrum of a supercell of 56 atoms: a median of 17 min of wall time each (11 to 27 over 4 runs, to the nearest minute), on 16 virtual x86-64 CPUs of shared hosts
